# Infrared spectrum and reflectivity: Cs5NaSb2O8, polymorph F1

The nominal charges in Cs5NaSb2O8 are Cs +1, Na +1, Sb +5 and O -2.

The state of this polymorph that was run is F1-4.

## The lines

A vibration absorbs infrared light if it moves charge. Its dipole p is the sum over the atoms of the Born charge times the mass-weighted eigenvector over the root of the mass. The modes are from r²SCAN+rVV10 and the Born charges from r²SCAN, both in our DFT code. A line's strength, averaged over directions, is 974.88 |p|² in km/mol of cells, with p in e/√amu. For the strongest, at 719 cm⁻¹ (Au), that is 974.88 × 1.97409 = 1924.5 km/mol, or 962.3 for each of the cell's 2 formula units.

The log of the vibrations tells of the occupations.

| cm⁻¹ | µm | Symmetry | Strength (km/mol per formula unit) | Share of all (%) | Share along x, y, z (%) | Kinetic energy and motion |
| --- | --- | --- | --- | --- | --- | --- |
| 47.2 | 211.9 | Au | 6.60 | 0.1 | 0 0 100 | Cs 98% |
| 48.3 | 206.9 | Au | 0.514 | 0.0 | 77 23 0 | Cs 95% |
| 48.4 | 206.4 | Au | 0.452 | 0.0 | 23 76 1 | Cs 97% |
| 50.7 | 197.2 | Au | 0.0321 | 0.0 | 83 17 0 | Cs 56%, O 44% |
| 56.7 | 176.5 | Au | 0.695 | 0.0 | 22 77 0 | Cs 68%, O 19% |
| 58.0 | 172.3 | Au | 8.04 | 0.1 | 80 20 0 | Cs 90% |
| 58.2 | 171.9 | Au | 7.43 | 0.1 | 20 80 0 | Cs 88% |
| 67.2 | 148.7 | Au | 83.5 | 1.5 | 0 0 100 | Cs 79% |
| 67.9 | 147.2 | Au | 0.0229 | 0.0 | 11 46 43 | Cs 69%, Sb 17% |
| 67.9 | 147.2 | Au | 2.75 | 0.1 | 0 0 100 | Cs 69%, Sb 17% |
| 72.6 | 137.8 | Au | 46.7 | 0.9 | 28 72 0 | Cs 84% |
| 72.6 | 137.7 | Au | 46.9 | 0.9 | 72 28 0 | Cs 84% |
| 74.5 | 134.3 | Au | 0.665 | 0.0 | 24 76 0 | O 35%, Cs 34%, Sb 32% |
| 80.7 | 123.9 | Au | 101 | 1.9 | 33 67 0 | Cs 57%, O 21%, Sb 19% |
| 80.7 | 123.9 | Au | 102 | 1.9 | 67 33 0 | Cs 57%, O 21%, Sb 19% |
| 88.3 | 113.2 | Au | 90.7 | 1.7 | 0 0 100 | O 41%, Cs 40%, Sb 18% |
| 94.2 | 106.2 | Au | 14.2 | 0.3 | 70 28 1 | O 45%, Sb 36%, Cs 18%; shifts SbO₄ groups |
| 94.2 | 106.2 | Au | 14.2 | 0.3 | 29 71 0 | O 45%, Sb 36%, Cs 18%; shifts SbO₄ groups |
| 96.1 | 104.0 | Au | 0.199 | 0.0 | 68 31 0 | O 55%, Cs 45% |
| 113.1 | 88.4 | Au | 34.2 | 0.6 | 1 0 99 | O 59%, Cs 18% |
| 120.3 | 83.1 | Au | 58.2 | 1.1 | 41 58 0 | O 70%, Cs 19%; turns SbO₄ groups |
| 120.4 | 83.1 | Au | 58.1 | 1.1 | 59 41 0 | O 71%, Cs 19%; turns SbO₄ groups |
| 124.2 | 80.5 | Au | 0.206 | 0.0 | 21 79 0 | O 100%; turns SbO₄ groups |
| 144.4 | 69.2 | Au | 0.0211 | 0.0 | 23 76 1 | O 72%, Sb 27%; turns SbO₄ groups |
| 187.4 | 53.4 | Au | 193 | 3.6 | 0 0 100 | Na 79%, O 19% |
| 209.9 | 47.6 | Au | 15.0 | 0.3 | 82 17 0 | O 60%, Na 35%; bends SbO₄ groups |
| 209.9 | 47.6 | Au | 14.9 | 0.3 | 17 83 0 | O 60%, Na 35%; bends SbO₄ groups |
| 221.7 | 45.1 | Au | 0.0009 | 0.0 | 23 76 1 | O 99%; bends SbO₄ groups |
| 257.8 | 38.8 | Au | 211 | 3.9 | 44 56 0 | O 69%, Sb 22%; bends SbO₄ groups |
| 257.8 | 38.8 | Au | 212 | 3.9 | 56 44 0 | O 69%, Sb 22%; bends SbO₄ groups |
| 269.8 | 37.1 | Au | 17.1 | 0.3 | 36 64 0 | O 73%, Sb 21%; bends SbO₄ groups |
| 269.9 | 37.0 | Au | 16.0 | 0.3 | 64 35 1 | O 72%, Sb 21%; bends SbO₄ groups |
| 272.0 | 36.8 | Au | 0.0019 | 0.0 | 31 57 12 | O 99%; bends SbO₄ groups |
| 280.4 | 35.7 | Au | 393 | 7.3 | 53 28 19 | O 58%, Na 35%; bends SbO₄ groups |
| 280.8 | 35.6 | Au | 377 | 7.0 | 33 67 0 | O 56%, Na 41%; bends SbO₄ groups |
| 282.2 | 35.4 | Au | 459 | 8.5 | 10 3 87 | O 69%, Sb 21%; bends SbO₄ groups |
| 330.1 | 30.3 | Au | 0.0358 | 0.0 | 25 75 0 | O 86%; bends SbO₄ groups |
| 714.9 | 14.0 | Au | 40.9 | 0.8 | 90 7 4 | O 87%; stretches Sb–O out of phase |
| 714.9 | 14.0 | Au | 39.0 | 0.7 | 4 93 3 | O 87%; stretches Sb–O out of phase |
| 719.2 | 13.9 | Au | 962 | 17.8 | 0 0 100 | O 87%; stretches Sb–O out of phase |
| 721.7 | 13.9 | Au | 808 | 14.9 | 19 81 0 | O 88%; stretches Sb–O out of phase |
| 721.7 | 13.9 | Au | 805 | 14.9 | 81 19 0 | O 88%; stretches Sb–O out of phase |
| 741.4 | 13.5 | Au | 87.8 | 1.6 | 47 53 0 | O 98%; stretches Sb–O |
| 741.6 | 13.5 | Au | 88.5 | 1.6 | 53 47 0 | O 98%; stretches Sb–O |
| 753.5 | 13.3 | Au | 0.379 | 0.0 | 24 74 2 | O 87%; stretches Sb–O out of phase |

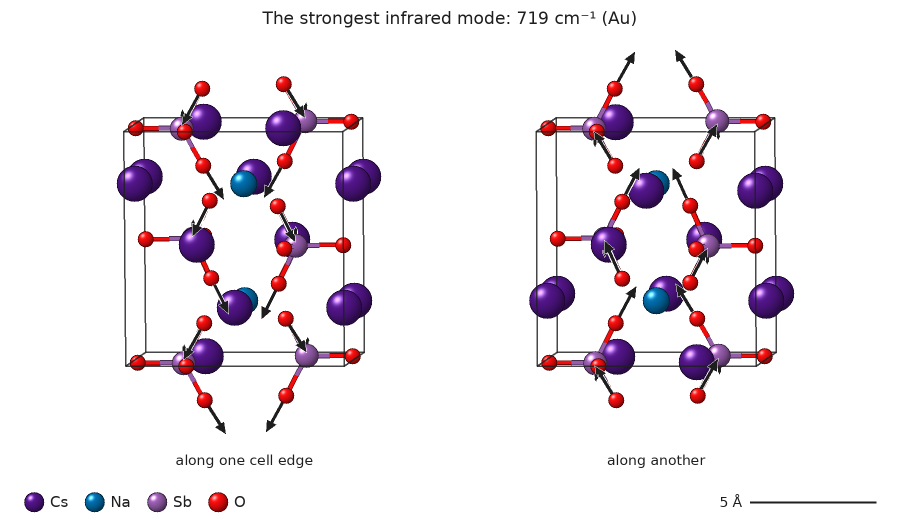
The strongest infrared mode of polymorph F1 of Cs5NaSb2O8, at 719 cm⁻¹ (Au). Its kinetic energy and motion: O 87%; stretches Sb–O out of phase. The arrows give the atoms' displacements, much enlarged and seen along two edges of the cell. Those under 15% of the largest are left out.

## The spectrum

A line's oscillator tensor is S(αβ) = 4π(e²/4πε₀) p(α) p(β)/V, with e²/4πε₀ = 14.400 eV Å and V = 713.27 Å³, times 521.47² to put it in cm⁻². With ε∞, from the permittivity's run, in the last row:

| cm⁻¹ | S xx | yy | zz | yz | xz | xy |
| --- | --- | --- | --- | --- | --- | --- |
| 47.2 | 0 | 0 | 933 | -16 | -11 | 0 |
| 48.3 | 56 | 16 | 0 | 2 | -4 | -30 |
| 48.4 | 15 | 49 | 0 | -4 | -2 | 27 |
| 50.7 | 4 | 1 | 0 | 0 | 0 | -2 |
| 56.7 | 22 | 76 | 0 | -2 | -1 | 41 |
| 58.0 | 906 | 231 | 1 | 17 | -34 | -457 |
| 58.2 | 209 | 841 | 2 | -37 | -18 | 420 |
| 67.2 | 0 | 0 | 11819 | -76 | 51 | 0 |
| 67.9 | 0 | 1 | 1 | 1 | -1 | -1 |
| 67.9 | 2 | 0 | 388 | 3 | 24 | 0 |
| 72.6 | 1842 | 4769 | 0 | 43 | 27 | 2963 |
| 72.6 | 4803 | 1833 | 0 | 12 | -20 | -2967 |
| 74.5 | 23 | 71 | 0 | 2 | 1 | 40 |
| 80.7 | 4748 | 9604 | 6 | 230 | 162 | 6753 |
| 80.7 | 9622 | 4763 | 0 | -25 | 36 | -6770 |
| 88.3 | 1 | 3 | 12837 | -193 | -125 | 2 |
| 94.2 | 1412 | 569 | 30 | 130 | 205 | 896 |
| 94.2 | 578 | 1430 | 0 | -1 | 0 | -909 |
| 96.1 | 19 | 9 | 0 | -1 | 1 | -13 |
| 113.1 | 32 | 13 | 4800 | -248 | -392 | 20 |
| 120.3 | 3411 | 4820 | 11 | 230 | 193 | 4055 |
| 120.4 | 4816 | 3407 | 1 | -49 | 58 | -4051 |
| 124.2 | 6 | 23 | 0 | 0 | 0 | -12 |
| 144.4 | 1 | 2 | 0 | 0 | 0 | 1 |
| 187.4 | 0 | 3 | 27348 | -271 | -87 | 1 |
| 209.9 | 1753 | 371 | 1 | -22 | -49 | 806 |
| 209.9 | 365 | 1748 | 0 | 17 | -8 | -798 |
| 221.7 | 0 | 0 | 0 | 0 | 0 | 0 |
| 257.8 | 13158 | 16726 | 0 | 81 | 72 | 14835 |
| 257.8 | 16810 | 13242 | 1 | 90 | -102 | -14920 |
| 269.8 | 881 | 1543 | 0 | -21 | 16 | -1166 |
| 269.9 | 1450 | 792 | 18 | 121 | 164 | 1071 |
| 272.0 | 0 | 0 | 0 | 0 | 0 | 0 |
| 280.4 | 29492 | 15811 | 10363 | 12800 | 17482 | 21594 |
| 280.8 | 17663 | 35522 | 118 | -2048 | 1444 | -25049 |
| 282.2 | 6269 | 2072 | 56671 | -10836 | -18849 | 3604 |
| 330.1 | 1 | 4 | 0 | 0 | 0 | 2 |
| 714.9 | 5189 | 390 | 216 | 290 | -1058 | -1422 |
| 714.9 | 240 | 5111 | 168 | -928 | -201 | 1108 |
| 719.2 | 268 | 49 | 135870 | 2573 | 6038 | 114 |
| 721.7 | 21672 | 92603 | 116 | -3279 | -1586 | 44798 |
| 721.7 | 92286 | 21511 | 98 | 1453 | -3010 | -44556 |
| 741.4 | 5800 | 6608 | 14 | -304 | -284 | 6191 |
| 741.6 | 6667 | 5850 | 3 | 139 | -149 | -6245 |
| 753.5 | 13 | 40 | 1 | 6 | 4 | 23 |
| ε∞ | 2.911 | 2.911 | 2.930 | 0.000 | 0.000 | 0.000 |

Each line is a damped oscillator, which adds S/(ω₀² − ω² − iγω) to ε∞. A harmonic calculation gives no γ, so for drawing and tabulating the curves it is set to 3 cm⁻¹ plus 2% of ω₀, which is a setting and not a result. The peaks' heights rest on that, and their areas don't. With the complex index N = √ε, the reflectivity at normal incidence is |(N − 1)/(N + 1)|² and the absorption coefficient is 4πω Im N, with ω in cm⁻¹. Where a line is strong enough for its longitudinal frequency to lie well above it compared with the damping, the real part of the permittivity along its polarisation is negative over much of the range between the two, so light of that polarisation is strongly reflected there (a reststrahlen band), with a peak reflectivity that depends on the assumed damping. The permittivity has off-diagonal entries, which mix the polarisations, so these curves from its diagonal are approximate.

| cm⁻¹ | ε xx (real, imaginary) | ε yy (real, imaginary) | ε zz (real, imaginary) | Reflectivity along x, y, z (%) | Mean absorption (cm⁻¹) |
| --- | --- | --- | --- | --- | --- |
| 8 | 9.06, 0.03 | 9.06, 0.03 | 10.03, 0.04 | 25.1 25.1 27.0 | 0.533 |
| 16 | 9.22, 0.06 | 9.22, 0.06 | 10.25, 0.09 | 25.4 25.4 27.5 | 2.28 |
| 24 | 9.51, 0.11 | 9.51, 0.11 | 10.67, 0.15 | 26.0 26.0 28.2 | 5.83 |
| 32 | 9.98, 0.17 | 9.98, 0.17 | 11.41, 0.28 | 27.0 27.0 29.5 | 12.8 |
| 40 | 10.78, 0.30 | 10.78, 0.30 | 12.94, 0.68 | 28.4 28.4 32.0 | 31.3 |
| 48 | 12.14, 0.94 | 12.15, 0.90 | 11.43, 4.87 | 30.8 30.8 32.1 | 195 |
| 56 | 15.15, 3.21 | 15.13, 3.23 | 15.75, 1.93 | 35.6 35.6 35.9 | 250 |
| 64 | 15.45, 2.59 | 15.44, 2.60 | 28.52, 13.42 | 35.7 35.7 49.6 | 505 |
| 72 | 20.62, 22.10 | 20.57, 22.09 | -4.94, 7.90 | 51.2 51.2 55.4 | 2128 |
| 80 | 11.87, 37.22 | 11.84, 37.23 | 7.87, 3.61 | 59.8 59.8 25.4 | 2683 |
| 88 | -6.17, 4.64 | -6.17, 4.64 | 5.99, 30.71 | 66.4 66.4 57.8 | 3253 |
| 96 | -2.98, 4.01 | -2.98, 4.01 | -4.41, 3.15 | 49.8 49.9 63.8 | 2497 |
| 104 | 1.18, 1.09 | 1.17, 1.09 | 1.37, 1.50 | 5.0 5.0 7.5 | 654 |
| 112 | 4.58, 1.64 | 4.58, 1.61 | 4.02, 7.40 | 14.9 14.8 30.8 | 1046 |
| 120 | 3.18, 12.74 | 3.16, 12.76 | -0.27, 1.33 | 42.4 42.5 23.1 | 2699 |
| 128 | -1.49, 1.57 | -1.49, 1.57 | 1.84, 0.49 | 46.4 46.4 3.0 | 1546 |
| 136 | 0.83, 0.50 | 0.83, 0.50 | 2.99, 0.33 | 1.9 1.9 7.3 | 356 |
| 144 | 1.91, 0.28 | 1.91, 0.28 | 3.85, 0.29 | 2.8 2.8 10.6 | 169 |
| 152 | 2.58, 0.20 | 2.58, 0.20 | 4.65, 0.32 | 5.5 5.5 13.5 | 127 |
| 160 | 3.08, 0.16 | 3.08, 0.16 | 5.58, 0.43 | 7.6 7.6 16.5 | 124 |
| 168 | 3.50, 0.15 | 3.50, 0.15 | 6.90, 0.74 | 9.2 9.2 20.3 | 155 |
| 176 | 3.87, 0.15 | 3.87, 0.15 | 9.40, 1.85 | 10.7 10.7 26.4 | 277 |
| 184 | 4.25, 0.16 | 4.25, 0.16 | 14.53, 11.02 | 12.0 12.0 40.8 | 1111 |
| 192 | 4.65, 0.20 | 4.65, 0.20 | -6.34, 7.53 | 13.5 13.5 60.8 | 2364 |
| 200 | 5.18, 0.33 | 5.18, 0.33 | -1.22, 1.54 | 15.2 15.2 41.8 | 1181 |
| 208 | 5.70, 1.30 | 5.70, 1.30 | 0.95, 0.68 | 17.5 17.5 2.6 | 760 |
| 216 | 4.98, 0.62 | 4.98, 0.62 | 2.15, 0.43 | 14.7 14.7 4.0 | 385 |
| 224 | 5.86, 0.45 | 5.86, 0.45 | 2.99, 0.35 | 17.3 17.3 7.3 | 268 |
| 232 | 6.83, 0.59 | 6.83, 0.59 | 3.71, 0.34 | 20.0 20.0 10.1 | 304 |
| 240 | 8.25, 1.01 | 8.25, 1.01 | 4.45, 0.39 | 23.6 23.6 12.8 | 447 |
| 248 | 10.88, 2.55 | 10.89, 2.56 | 5.32, 0.52 | 29.4 29.4 15.7 | 916 |
| 256 | 12.07, 12.74 | 12.06, 12.75 | 6.51, 0.81 | 41.4 41.4 19.3 | 3722 |
| 264 | 2.19, 6.03 | 2.19, 6.03 | 8.47, 1.58 | 28.3 28.2 24.4 | 3514 |
| 272 | 7.53, 6.30 | 7.53, 6.28 | 12.42, 4.52 | 29.5 29.5 33.0 | 3153 |
| 280 | 3.32, 21.91 | 3.41, 22.07 | 12.06, 22.91 | 52.9 53.0 51.1 | 10293 |
| 288 | -8.77, 6.07 | -8.77, 6.02 | -10.50, 9.32 | 71.4 71.5 69.9 | 11744 |
| 296 | -4.40, 1.82 | -4.39, 1.82 | -5.18, 2.40 | 74.2 74.2 73.4 | 8196 |
| 304 | -2.26, 0.87 | -2.26, 0.87 | -2.58, 1.04 | 71.6 71.6 71.2 | 5980 |
| 312 | -1.07, 0.51 | -1.06, 0.51 | -1.20, 0.58 | 63.8 63.8 63.9 | 4242 |
| 320 | -0.30, 0.34 | -0.30, 0.34 | -0.36, 0.37 | 44.8 44.7 46.1 | 2530 |
| 328 | 0.24, 0.24 | 0.24, 0.24 | 0.21, 0.26 | 11.0 11.0 12.1 | 966 |
| 336 | 0.63, 0.18 | 0.63, 0.19 | 0.63, 0.19 | 1.6 1.6 1.6 | 493 |
| 344 | 0.94, 0.15 | 0.94, 0.15 | 0.95, 0.15 | 0.2 0.2 0.2 | 326 |
| 352 | 1.19, 0.12 | 1.19, 0.12 | 1.20, 0.12 | 0.3 0.3 0.3 | 240 |
| 360 | 1.39, 0.10 | 1.39, 0.10 | 1.41, 0.10 | 0.7 0.7 0.8 | 189 |
| 368 | 1.56, 0.08 | 1.56, 0.08 | 1.58, 0.08 | 1.3 1.3 1.3 | 154 |
| 376 | 1.71, 0.07 | 1.71, 0.07 | 1.72, 0.07 | 1.8 1.8 1.8 | 130 |
| 384 | 1.83, 0.06 | 1.83, 0.06 | 1.85, 0.06 | 2.3 2.3 2.3 | 112 |
| 392 | 1.94, 0.06 | 1.94, 0.06 | 1.96, 0.06 | 2.7 2.7 2.8 | 98.8 |
| 400 | 2.04, 0.05 | 2.04, 0.05 | 2.06, 0.05 | 3.1 3.1 3.2 | 88.4 |
| 408 | 2.13, 0.05 | 2.13, 0.05 | 2.15, 0.05 | 3.5 3.5 3.6 | 80.2 |
| 416 | 2.20, 0.04 | 2.20, 0.04 | 2.23, 0.04 | 3.8 3.8 3.9 | 73.7 |
| 424 | 2.28, 0.04 | 2.28, 0.04 | 2.30, 0.04 | 4.1 4.1 4.2 | 68.6 |
| 432 | 2.34, 0.04 | 2.34, 0.04 | 2.36, 0.04 | 4.4 4.4 4.5 | 64.4 |
| 440 | 2.40, 0.03 | 2.40, 0.03 | 2.43, 0.03 | 4.7 4.7 4.8 | 61.2 |
| 448 | 2.46, 0.03 | 2.46, 0.03 | 2.48, 0.03 | 4.9 4.9 5.0 | 58.7 |
| 456 | 2.51, 0.03 | 2.51, 0.03 | 2.54, 0.03 | 5.1 5.1 5.2 | 56.7 |
| 464 | 2.56, 0.03 | 2.56, 0.03 | 2.59, 0.03 | 5.3 5.3 5.4 | 55.4 |
| 472 | 2.61, 0.03 | 2.61, 0.03 | 2.64, 0.03 | 5.5 5.5 5.7 | 54.5 |
| 480 | 2.65, 0.03 | 2.66, 0.03 | 2.68, 0.03 | 5.7 5.7 5.8 | 54.1 |
| 488 | 2.70, 0.03 | 2.70, 0.03 | 2.73, 0.03 | 5.9 5.9 6.0 | 54.1 |
| 496 | 2.74, 0.03 | 2.74, 0.03 | 2.77, 0.03 | 6.1 6.1 6.2 | 54.5 |
| 504 | 2.78, 0.03 | 2.78, 0.03 | 2.81, 0.03 | 6.3 6.3 6.4 | 55.4 |
| 512 | 2.82, 0.03 | 2.82, 0.03 | 2.86, 0.03 | 6.4 6.4 6.6 | 56.8 |
| 520 | 2.86, 0.03 | 2.86, 0.03 | 2.90, 0.03 | 6.6 6.6 6.8 | 58.6 |
| 528 | 2.90, 0.03 | 2.90, 0.03 | 2.94, 0.03 | 6.8 6.8 6.9 | 61.0 |
| 536 | 2.94, 0.03 | 2.94, 0.03 | 2.98, 0.03 | 6.9 6.9 7.1 | 63.9 |
| 544 | 2.98, 0.03 | 2.98, 0.03 | 3.02, 0.04 | 7.1 7.1 7.3 | 67.5 |
| 552 | 3.03, 0.04 | 3.03, 0.04 | 3.07, 0.04 | 7.3 7.3 7.5 | 71.8 |
| 560 | 3.07, 0.04 | 3.07, 0.04 | 3.11, 0.04 | 7.5 7.5 7.6 | 77.0 |
| 568 | 3.11, 0.04 | 3.11, 0.04 | 3.16, 0.04 | 7.6 7.6 7.8 | 83.3 |
| 576 | 3.16, 0.04 | 3.16, 0.04 | 3.21, 0.05 | 7.8 7.8 8.0 | 90.8 |
| 584 | 3.21, 0.05 | 3.21, 0.05 | 3.26, 0.05 | 8.0 8.0 8.3 | 99.7 |
| 592 | 3.26, 0.05 | 3.26, 0.05 | 3.32, 0.06 | 8.3 8.3 8.5 | 111 |
| 600 | 3.32, 0.06 | 3.32, 0.06 | 3.38, 0.06 | 8.5 8.5 8.7 | 124 |
| 608 | 3.38, 0.07 | 3.38, 0.07 | 3.45, 0.07 | 8.7 8.7 9.0 | 140 |
| 616 | 3.45, 0.07 | 3.45, 0.07 | 3.53, 0.08 | 9.0 9.0 9.3 | 160 |
| 624 | 3.53, 0.09 | 3.53, 0.09 | 3.61, 0.10 | 9.3 9.3 9.7 | 185 |
| 632 | 3.62, 0.10 | 3.62, 0.10 | 3.71, 0.11 | 9.7 9.7 10.0 | 217 |
| 640 | 3.73, 0.12 | 3.73, 0.12 | 3.83, 0.13 | 10.1 10.1 10.5 | 258 |
| 648 | 3.85, 0.15 | 3.85, 0.15 | 3.97, 0.16 | 10.6 10.6 11.0 | 313 |
| 656 | 4.00, 0.18 | 4.00, 0.18 | 4.14, 0.21 | 11.1 11.1 11.7 | 388 |
| 664 | 4.18, 0.23 | 4.18, 0.23 | 4.35, 0.27 | 11.8 11.8 12.4 | 493 |
| 672 | 4.42, 0.31 | 4.42, 0.31 | 4.63, 0.36 | 12.7 12.7 13.4 | 648 |
| 680 | 4.73, 0.43 | 4.74, 0.43 | 5.00, 0.52 | 13.8 13.8 14.7 | 889 |
| 688 | 5.17, 0.64 | 5.17, 0.64 | 5.52, 0.79 | 15.4 15.4 16.5 | 1294 |
| 696 | 5.80, 1.05 | 5.80, 1.05 | 6.30, 1.35 | 17.6 17.6 19.2 | 2050 |
| 704 | 6.73, 2.00 | 6.73, 2.00 | 7.42, 2.70 | 20.9 20.9 23.3 | 3692 |
| 712 | 7.61, 4.55 | 7.61, 4.55 | 8.07, 6.50 | 26.4 26.5 30.4 | 7921 |
| 720 | 4.54, 9.22 | 4.52, 9.23 | 1.69, 10.81 | 34.9 34.9 40.8 | 16710 |
| 728 | -1.36, 6.37 | -1.37, 6.36 | -2.72, 5.37 | 40.1 40.1 46.4 | 18479 |
| 736 | -1.04, 3.21 | -1.04, 3.20 | -1.71, 2.30 | 33.9 33.8 43.5 | 13817 |
| 744 | -0.71, 2.11 | -0.71, 2.11 | -0.66, 1.20 | 29.9 29.9 33.1 | 10693 |
| 752 | -0.24, 1.11 | -0.23, 1.11 | 0.05, 0.72 | 22.8 22.8 16.2 | 7044 |
| 760 | 0.33, 0.64 | 0.33, 0.64 | 0.53, 0.48 | 8.6 8.6 4.1 | 3783 |
| 768 | 0.74, 0.42 | 0.74, 0.42 | 0.88, 0.34 | 1.8 1.8 0.9 | 2083 |
| 776 | 1.04, 0.30 | 1.04, 0.30 | 1.13, 0.25 | 0.5 0.5 0.4 | 1321 |
| 784 | 1.27, 0.22 | 1.27, 0.22 | 1.33, 0.19 | 0.6 0.6 0.7 | 924 |
| 792 | 1.44, 0.17 | 1.44, 0.17 | 1.49, 0.16 | 1.0 1.0 1.1 | 688 |
| 800 | 1.58, 0.14 | 1.58, 0.14 | 1.62, 0.13 | 1.4 1.4 1.5 | 536 |
| 808 | 1.70, 0.11 | 1.70, 0.11 | 1.72, 0.11 | 1.8 1.8 1.9 | 431 |
| 816 | 1.79, 0.10 | 1.79, 0.10 | 1.81, 0.09 | 2.1 2.1 2.2 | 355 |
| 824 | 1.87, 0.08 | 1.87, 0.08 | 1.89, 0.08 | 2.4 2.4 2.5 | 299 |
| 832 | 1.94, 0.07 | 1.94, 0.07 | 1.96, 0.07 | 2.7 2.7 2.8 | 255 |
| 840 | 2.00, 0.06 | 2.00, 0.06 | 2.02, 0.06 | 3.0 3.0 3.0 | 221 |
| 848 | 2.06, 0.05 | 2.06, 0.05 | 2.07, 0.05 | 3.2 3.2 3.2 | 194 |
| 856 | 2.10, 0.05 | 2.10, 0.05 | 2.11, 0.05 | 3.4 3.4 3.4 | 171 |
| 864 | 2.15, 0.04 | 2.15, 0.04 | 2.16, 0.04 | 3.6 3.6 3.6 | 153 |
| 872 | 2.18, 0.04 | 2.18, 0.04 | 2.19, 0.04 | 3.7 3.7 3.8 | 138 |
| 880 | 2.22, 0.03 | 2.22, 0.03 | 2.23, 0.03 | 3.9 3.9 3.9 | 124 |

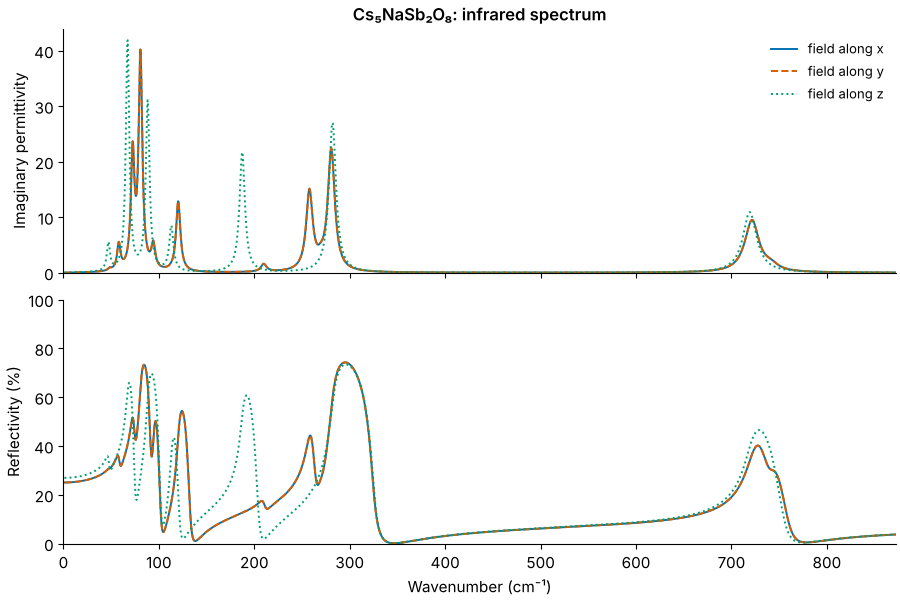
The imaginary permittivity (top) and the reflectivity at normal incidence (bottom) of polymorph F1 of Cs5NaSb2O8, for light polarised along each Cartesian axis. Each line has an assumed width of 3 cm⁻¹ plus 2% of its frequency.

Without damping, the widest bands of negative permittivity are 281–324 cm⁻¹ along x and y; 282–325 cm⁻¹ along z.

## Error bars

The whole strength is 5418 ± 352 km/mol per formula unit. Worked out again, it changes by 351.1 with the Born charges raised by the program's estimate of their error.

The error bars are numerical, and rounded up. They leave out the functional's own error, which is usually the larger, and all effects of temperature.

## Limits

Widths are assumed. Overtones, combinations, free carriers and the shifts that a powder's grains cause are left out.
